# Ideal strength: SrSn3PbTe9, polymorph F1

The nominal charges in SrSn3PbTe9 are Sr +2, Sn +4, Pb +4 and Te -2.

## Ideal strength of SrSn3PbTe9, polymorph F1

The ideal strength is the highest stress that a perfect crystal bears before it gives way. A real one fails at its flaws far sooner, but the ideal strength sets the limit, and shows which bonds go first and whether shear or tension is the easier way to fail.

The values are for this polymorph's structure S7.

The settings and the unstrained structure are those of the elastic constants: VASP with plane waves up to 600 eV and r²SCAN+rVV10, in a cell of 42 atoms with a 9×3×2 k-mesh. In this calculation the cell at rest has no gap, so every cell's levels are filled by linear tetrahedra, whether or not its distortion opens one. There is no spin polarisation or spin–orbit coupling. A load is applied in steps, each to the last one's relaxed cell. One strain is imposed, and the other five and the atoms relax until those stresses match the unstrained cell's, to forces under 10 meV/Å, or 20 after eight points. A relaxation starts from a guess in the open learned potential PET-OMat, where that stays near the start. That guess could break a bond too soon, so where the stress falls by over 3% straight after its highest, the step is done again without it. A load ends once its stress has fallen by about 2% from its highest, or after twelve steps, or at a step that doesn't settle. So only the first peak is found, which may be a slip or a change of structure rather than a fracture. The shear slides the most widely spaced planes along their shortest repeat, in one sense only. The cell keeps whatever symmetry the load leaves it, so a weaker way of failing that breaks that symmetry, or needs a larger cell, would be missed. The numbers of k-points and of points in the Fourier grids stay as they were, so along a stretch the k-mesh gets finer and the grids coarser.

For each point the listings have VASP's last cycle, its energy in eV and its stress, and then the largest force. The stress is in kbar, in the order xx, yy, zz, xy, yz, zx, and is positive in compression. In the tables it is multiplied by −0.1 and resolved on the load. It is the true stress, and the strain is the engineering one. Normal stresses first have the finite basis's offset taken off, which is 0.032 GPa, with tension positive, times the unstrained volume over the cell's own. The unstrained cell keeps a stress of 0.006 -0.001 0.000 -0.001 0.006 -0.001 GPa, with tension positive and in the order xx, yy, zz, yz, xz, xy. Indices are the conventional cell's, and Cartesian directions refer to the frame that has x along a and y along b. The unstrained cell's last point was:

```
DAV:  14    -0.114559455058E+04   -0.12144E-07   -0.97664E-08  7560   0.411E-03
   1 F= -.11455946E+04 E0= -.11455946E+04  d E =0.000000E+00
  in kB      -0.37804    -0.30922    -0.31950     0.01158     0.01278    -0.06221
```

### The shear on (0 0 −1) along [1 0 0]

In Cartesian axes the plane's normal is (0.00, 0.00, -1.00), and the side that it faces slides along (1.00, 0.00, 0.00). Each step adds a strain of 5.3% to the last cell.

Step 1:

```
point 1
DAV:  23    -0.114542670251E+04   -0.21775E-06   -0.89736E-06 12975   0.287E-02
   1 F= -.11454267E+04 E0= -.11454267E+04  d E =0.000000E+00
  in kB      -0.65333    -0.01113    -2.17851    -0.10408    -0.01224     7.46113
  largest force 118.7 meV/Å
point 2
DAV:  15    -0.114543872083E+04   -0.16159E-05   -0.56532E-06 12720   0.268E-02
   1 F= -.11454387E+04 E0= -.11454387E+04  d E =0.000000E+00
  in kB       2.01347     1.89490     1.97042    -0.17338     0.06103     4.90118
  largest force 128.8 meV/Å
point 3
DAV:  14    -0.114545904505E+04   -0.13857E-06   -0.23445E-06 10125   0.158E-02
   1 F= -.11454590E+04 E0= -.11454590E+04  d E =0.000000E+00
  in kB      -0.80524    -0.44365    -0.39045     0.00729    -0.01105     6.29332
  largest force 43.9 meV/Å
point 4
DAV:  15    -0.114546884549E+04    0.72760E-11   -0.81658E-07  8820   0.128E-02
   1 F= -.11454688E+04 E0= -.11454688E+04  d E =0.000000E+00
  in kB      -0.07984    -0.48400    -0.50694    -0.00841     0.02311     5.45951
  largest force 31.0 meV/Å
point 5
DAV:  24    -0.114546894265E+04    0.15125E-05   -0.30598E-06 10935   0.192E-02
   1 F= -.11454689E+04 E0= -.11454689E+04  d E =0.000000E+00
  in kB      -0.43685    -0.82128    -0.90278    -0.00722     0.02237     5.46046
  largest force 30.7 meV/Å
point 6
DAV:  11    -0.114547027688E+04    0.99048E-06   -0.15783E-06  8865   0.200E-02
   1 F= -.11454703E+04 E0= -.11454703E+04  d E =0.000000E+00
  in kB      -0.06722     0.11547     0.24258     0.00817     0.03379     5.54562
  largest force 28.4 meV/Å
point 7
DAV:  36    -0.114547033514E+04    0.94689E-06   -0.40638E-06  9525   0.156E-02
   1 F= -.11454703E+04 E0= -.11454703E+04  d E =0.000000E+00
  in kB      -0.17623    -0.00156     0.13070     0.00878     0.03371     5.54318
  largest force 28.6 meV/Å
point 8
DAV:   9    -0.114546995213E+04   -0.53904E-06   -0.61515E-06 12420   0.244E-02
   1 F= -.11454700E+04 E0= -.11454700E+04  d E =0.000000E+00
  in kB      -0.21901    -0.25570    -0.36681     0.02365    -0.05984     5.46923
  largest force 44.9 meV/Å
point 9
DAV:   8    -0.114547155870E+04   -0.90758E-06   -0.17484E-05 17205   0.355E-02
   1 F= -.11454716E+04 E0= -.11454716E+04  d E =0.000000E+00
  in kB      -0.34525    -0.26001    -0.25032    -0.02910     0.02890     5.50991
  largest force 7.1 meV/Å
point 10
DAV:   8    -0.114547179420E+04    0.18377E-05   -0.52892E-06 12300   0.205E-02
   1 F= -.11454718E+04 E0= -.11454718E+04  d E =0.000000E+00
  in kB      -0.45995    -0.40767    -0.42300     0.04911    -0.01081     5.47096
  largest force 13.2 meV/Å
point 11
DAV:   7    -0.114547201145E+04   -0.26677E-06   -0.76455E-06 12750   0.289E-02
   1 F= -.11454720E+04 E0= -.11454720E+04  d E =0.000000E+00
  in kB      -0.42051    -0.35297    -0.37348     0.00480    -0.01011     5.46501
  largest force 8.7 meV/Å
```

The last point's cell, positions and forces are:

```
  volume of cell :     1371.68
      direct lattice vectors                 reciprocal lattice vectors
     4.494604803 -0.003573255  0.003159846     0.222483083 -0.000003832  0.008370959
     0.000008366 13.508436673  0.005960972     0.000069211  0.074034309 -0.014725893
    -0.850005141  4.494778391 22.593468235    -0.000031134 -0.000019532  0.044263294

 POSITION                                       TOTAL-FORCE (eV/Angst)
 -----------------------------------------------------------------------------------
      3.40961     12.48385     10.25705        -0.000913     -0.000427      0.000704
      3.40976      3.43688     10.27363        -0.002512      0.002011     -0.001468
      3.46222      7.97823     10.35295        -0.002077     -0.000731     -0.000760
      3.46257      3.49289      1.13809         0.003743      0.002180     -0.001504
      3.06370     16.92401     17.27763        -0.001802     -0.000180     -0.000376
      0.50660      5.71036     20.46577         0.000444     -0.000097     -0.000033
      3.48426      7.96183      1.12865         0.001457     -0.002750      0.001510
      0.50993     10.20932     20.56661         0.000050      0.000152      0.001240
      3.46993     12.43256      1.11293         0.000760      0.000725      0.003309
      3.04930     12.49768     17.32278        -0.001501      0.001193     -0.000308
      0.51230     14.70789     20.55873         0.000578     -0.000063      0.000051
      0.85528      1.21143      4.27440         0.007451     -0.000959     -0.004363
      0.78029      5.64651     17.30412         0.000064      0.000421     -0.000651
      3.32618      3.44941      4.04210        -0.002572     -0.000245     -0.000285
      1.17538     10.24261     11.15974        -0.000538      0.001069      0.000108
      2.88462      7.95640     20.43064        -0.000553      0.000123     -0.000765
      3.67234     14.71876      7.52083        -0.001748      0.001535     -0.003248
      1.13407     14.69687     14.03092         0.001617     -0.000893      0.002181
      1.28936      5.72570      1.04611        -0.000009     -0.000478      0.000246
      3.09040     12.47832     14.05668         0.001076      0.001372     -0.000676
      1.14538     12.52553      7.59270         0.003206     -0.003311      0.000019
      0.80140     10.31040     17.25815        -0.000173      0.000197      0.000776
      3.29680      7.95915      4.02790        -0.000032      0.000100     -0.000362
      1.15493     14.71849     11.17019        -0.000019     -0.000336     -0.000827
      2.87943     12.46257     20.41370        -0.000532     -0.000692      0.001257
      3.40218      5.74336      7.64740         0.002028     -0.001559      0.002015
      0.84457      5.70810     13.98427        -0.001694      0.000543      0.000986
      1.28856     10.20822      1.04170         0.000056     -0.000058     -0.000662
      3.35674      3.48327     14.02104        -0.002423     -0.000794      0.000608
      1.15398      3.41193      7.61109        -0.003256      0.000603      0.001237
      0.80609     14.71906     17.26196         0.000427      0.000222     -0.000025
      3.32774     12.47544      4.01529        -0.001471     -0.000896      0.000131
      1.16653      5.69634     11.15716        -0.000594     -0.000585     -0.000033
      2.88937     16.96960     20.39291        -0.000312     -0.000408      0.000181
      3.42306     10.19304      7.62757        -0.001958      0.000584      0.000902
      1.11136     10.25698     14.02086        -0.003397     -0.001026      0.000319
      1.26970      1.21156      1.11143         0.000211     -0.000197     -0.001875
      3.41424      7.93733     13.97577         0.002091      0.000234      0.000406
      1.42632      7.96758      7.63920         0.001261      0.001856      0.000838
      0.79364      5.70944      4.87021         0.003634      0.001152     -0.001580
      3.05068      7.98393     17.25244        -0.004418     -0.000060      0.003029
      0.79410     10.21962      4.84988         0.004349      0.000472     -0.002251
 -----------------------------------------------------------------------------------
    total drift:                                0.009366      0.002390     -0.004364
```

Step 2:

```
point 1
DAV:  35    -0.114504689408E+04    0.18296E-05   -0.16721E-06  8775   0.149E-02
   1 F= -.11450469E+04 E0= -.11450469E+04  d E =0.000000E+00
  in kB      -0.47800     1.16158    -2.16277    -0.03998    -0.00812    13.20606
  largest force 124.9 meV/Å
point 2
DAV:  15    -0.114509545182E+04   -0.10065E-05   -0.22041E-06  8820   0.176E-02
   1 F= -.11450955E+04 E0= -.11450955E+04  d E =0.000000E+00
  in kB      -0.00395     0.02931     0.05395    -0.04592     0.00716    10.52600
  largest force 56.8 meV/Å
point 3
DAV:  11    -0.114510254700E+04   -0.46205E-06   -0.13331E-05 11340   0.170E-02
   1 F= -.11451025E+04 E0= -.11451025E+04  d E =0.000000E+00
  in kB      -0.37233    -0.31534    -0.31295    -0.08893     0.02455    10.46194
  largest force 41.8 meV/Å
point 4
DAV:  14    -0.114511273015E+04    0.13237E-05   -0.31611E-06 10080   0.180E-02
   1 F= -.11451127E+04 E0= -.11451127E+04  d E =0.000000E+00
  in kB      -0.26451     0.17157    -0.29781    -0.15623     0.01621    10.05226
  largest force 55.5 meV/Å
point 5
DAV:  13    -0.114513615393E+04   -0.15314E-06   -0.76318E-06 11055   0.168E-02
   1 F= -.11451362E+04 E0= -.11451362E+04  d E =0.000000E+00
  in kB       0.04342     0.61293     0.21568     0.01899     0.00169     9.24551
  largest force 80.8 meV/Å
point 6
DAV:  13    -0.114516589620E+04    0.10421E-05   -0.55352E-06 10335   0.162E-02
   1 F= -.11451659E+04 E0= -.11451659E+04  d E =0.000000E+00
  in kB       0.34123     0.39994     0.36962     0.52918    -0.03106     8.37054
  largest force 91.7 meV/Å
point 7
DAV:  14    -0.114519497470E+04   -0.16507E-05   -0.56260E-06 11220   0.156E-02
   1 F= -.11451950E+04 E0= -.11451950E+04  d E =0.000000E+00
  in kB       0.78926     0.47324     0.77628     0.60007    -0.03433     7.48898
  largest force 117.7 meV/Å
point 8
DAV:  16    -0.114522531920E+04    0.36861E-06   -0.10112E-06  8820   0.142E-02
   1 F= -.11452253E+04 E0= -.11452253E+04  d E =0.000000E+00
  in kB      -0.33945    -0.60715    -1.03930    -0.48302     0.05535     7.08721
  largest force 105.5 meV/Å
point 9
DAV:  12    -0.114525161875E+04   -0.75082E-06   -0.19217E-05 13980   0.244E-02
   1 F= -.11452516E+04 E0= -.11452516E+04  d E =0.000000E+00
  in kB       0.31194     0.02579    -0.16627    -0.04827    -0.03133     6.64690
  largest force 136.0 meV/Å
point 10
DAV:  13    -0.114526197728E+04   -0.13484E-05   -0.82744E-06 13875   0.256E-02
   1 F= -.11452620E+04 E0= -.11452620E+04  d E =0.000000E+00
  in kB      -1.05068    -0.90833     0.79873     0.69738    -0.10815     6.94644
  largest force 166.6 meV/Å
point 11
DAV:  13    -0.114530724218E+04   -0.56947E-06   -0.83504E-06 12105   0.193E-02
   1 F= -.11453072E+04 E0= -.11453072E+04  d E =0.000000E+00
  in kB      -1.09928    -1.52112     0.38886    -0.04552     0.07824     6.72441
  largest force 107.0 meV/Å
point 12
DAV:  13    -0.114530701121E+04    0.20219E-05   -0.44102E-06 11775   0.214E-02
   1 F= -.11453070E+04 E0= -.11453070E+04  d E =0.000000E+00
  in kB      -1.69369    -1.44704     0.17406     0.05126     0.03475     6.88479
  largest force 188.0 meV/Å
point 13
DAV:  14    -0.114532341691E+04    0.33933E-06   -0.12488E-06  9000   0.131E-02
   1 F= -.11453234E+04 E0= -.11453234E+04  d E =0.000000E+00
  in kB      -0.19580    -0.62296    -0.27510     0.12453     0.05414     6.56044
  largest force 55.5 meV/Å
point 14
DAV:  11    -0.114533335759E+04   -0.71268E-07   -0.65631E-06 11040   0.203E-02
   1 F= -.11453334E+04 E0= -.11453334E+04  d E =0.000000E+00
  in kB      -0.36203    -0.45215     0.19420    -0.01716     0.00948     6.54019
  largest force 58.4 meV/Å
point 15
DAV:  12    -0.114534407195E+04   -0.90804E-07   -0.29745E-06 10080   0.249E-02
   1 F= -.11453441E+04 E0= -.11453441E+04  d E =0.000000E+00
  in kB      -0.11104     0.05276     0.11402     0.20756    -0.00680     6.37736
  largest force 61.0 meV/Å
point 16
DAV:  28    -0.114534408025E+04   -0.25336E-06   -0.15423E-06  9585   0.124E-02
   1 F= -.11453441E+04 E0= -.11453441E+04  d E =0.000000E+00
  in kB      -0.07652     0.09075     0.17575     0.18071    -0.00583     6.37404
  largest force 60.9 meV/Å
point 17
DAV:  15    -0.114535882029E+04   -0.95314E-06   -0.16443E-06  8820   0.177E-02
   1 F= -.11453588E+04 E0= -.11453588E+04  d E =0.000000E+00
  in kB      -0.45474    -0.35196     0.01712     0.00435     0.00812     6.37260
  largest force 31.8 meV/Å
point 18
DAV:  10    -0.114536519980E+04   -0.22503E-06   -0.78188E-06 12555   0.253E-02
   1 F= -.11453652E+04 E0= -.11453652E+04  d E =0.000000E+00
  in kB      -0.37646    -0.45137    -0.26585     0.00589    -0.00593     6.07064
  largest force 30.2 meV/Å
point 19
DAV:  13    -0.114536908330E+04   -0.28028E-06   -0.21269E-06  8820   0.202E-02
   1 F= -.11453691E+04 E0= -.11453691E+04  d E =0.000000E+00
  in kB      -0.36711    -0.49664    -1.03258    -0.06213     0.03386     5.49898
  largest force 80.6 meV/Å
```

The last point's cell, positions and forces are:

```
  volume of cell :     1380.96
      direct lattice vectors                 reciprocal lattice vectors
     4.493168196 -0.005765382  0.003159167     0.222546085  0.000102154  0.020130596
    -0.006534076 13.532011691  0.003565846     0.000105116  0.073902749 -0.014632384
    -2.056530278  4.499858994 22.712347146    -0.000030971 -0.000011617  0.044028412

 POSITION                                       TOTAL-FORCE (eV/Angst)
 -----------------------------------------------------------------------------------
      2.45559     12.47863     10.40118        -0.003762     -0.007474     -0.001506
      2.47952      3.47264     10.38780        -0.003813      0.005180     -0.003497
      2.51036      7.97714     10.41744        -0.006201     -0.000149     -0.014729
      3.61823      3.45628      1.11795         0.005574     -0.014059     -0.007410
      2.03396     16.96480     17.37172         0.003334      0.004330      0.002965
     -0.51268      5.71705     20.63129         0.016713      0.000868      0.011245
      3.62800      7.98840      1.09413         0.004382     -0.000681     -0.006356
     -0.50696     10.22800     20.61907         0.008362      0.003137     -0.006003
      3.62217     12.50304      1.09363         0.003483      0.012257     -0.004836
      2.03348     12.51840     17.38860         0.002366      0.004537      0.000775
     -0.49645     14.74514     20.61839         0.001329     -0.001376     -0.002143
      1.78200      1.20939      4.66042        -0.012172     -0.011431      0.033728
     -0.23379      5.64456     17.34805        -0.008184      0.003426     -0.008341
      3.71427      3.40296      4.05574         0.031891      0.010420     -0.008211
      0.21795     10.23878     11.26484        -0.004211     -0.004021      0.001626
      1.84257      7.96996     20.52194        -0.002152      0.003196      0.002941
      2.83288     14.72616      7.67797        -0.030504     -0.004760     -0.074421
      0.24016     14.73771     14.10961         0.003921      0.007933      0.011396
      1.44965      5.72216      1.01854         0.001971      0.000331     -0.003105
      2.19507     12.52298     14.15132         0.013212     -0.011958     -0.004964
      0.22895     12.49132      7.75274        -0.007488     -0.004921     -0.006581
     -0.23857     10.31481     17.36725        -0.005069     -0.002932      0.005991
      3.71596      7.98262      4.01999        -0.001310     -0.004090      0.010688
      0.20544     14.74584     11.25450        -0.003997      0.000760      0.004036
      1.84656     12.48217     20.50746        -0.004247     -0.003131      0.008571
      2.43495      5.76221      7.64786         0.007297     -0.005488     -0.009984
     -0.02825      5.73560     14.10026        -0.014690     -0.012484      0.026521
      1.44545     10.23602      1.02495         0.003909      0.003277     -0.001837
      2.23250      3.43098     14.13825         0.004942      0.004619     -0.008110
      0.32462      3.46861      7.74388        -0.018996      0.005880     -0.001613
     -0.21841     14.74537     17.37334        -0.000201     -0.001845     -0.005241
      3.71085     12.55022      4.03853         0.018312     -0.007997     -0.012766
      0.22517      5.71773     11.24906        -0.002040      0.005934      0.000338
      1.83999     16.99223     20.50406        -0.004240     -0.001754      0.008065
      2.55207     10.20977      7.67687         0.003060      0.013313     -0.007100
     -0.01202     10.21862     14.11416        -0.004295      0.010348      0.005076
      1.45563      1.20808      0.99361         0.000742      0.000406      0.029273
      2.54774      7.96411     14.05851        -0.010505      0.004118     -0.009891
      0.47410      7.98133      7.71867         0.004928     -0.006998      0.010453
      1.64957      5.69473      4.47271         0.002395      0.012606      0.014658
      2.02164      7.97215     17.36327         0.001297     -0.006629      0.007871
      1.65558     10.26294      4.52575         0.004659     -0.002697      0.012426
 -----------------------------------------------------------------------------------
    total drift:                                0.010939     -0.000312     -0.002570
```

The table follows the longest of each kind of bond that the unstrained crystal has, which are the contacts within 1.2 times an atom's nearest distance and under 1 Å longer than the sum of the covalent radii, or else under 1.1 times that sum, counting only a cation's distances to anions. Together, the steps are:

| strain (%) | stress (GPa) | energy (meV/atom) | volume (Å³/atom) | space group | longest Pb–Te (Å) | longest Sn–Te (Å) | longest Sr–Te (Å) |
| --- | --- | --- | --- | --- | --- | --- | --- |
| 0.00 | -0.006 | 0.00 | 32.683 | P1 | 3.680 | 3.397 | 3.767 |
| 5.33 | 0.547 | 2.92 | 32.659 | P1 | 3.601 | 3.646 | 3.813 |
| 10.66 | 0.550 | 5.37 | 32.880 | P1 | 4.880 | 4.568 | 3.759 |

At step 2 the atoms were still moving when the relaxation stopped, with a force of 81 meV/Å, so that row is no relaxed state. In the relaxed steps the other five stresses stay within 0.006 GPa of the unstrained cell's. The first step's rise in stress over its strain is 10.4 GPa, where the elastic tensor, calculated separately, gives 9.9 for a very small one. The work of a step is the mean of stress times volume at its two ends, times its logarithmic strain, summed over the components. Up to step 1 that comes to 2.9 meV per atom, against a rise in energy of 2.9.

The stress was at its highest in the last relaxed step, and the next step did not settle, so that stress, 0.55 GPa at a strain of 5.3%, is only a lower bound on this path's strength.

### All the loads

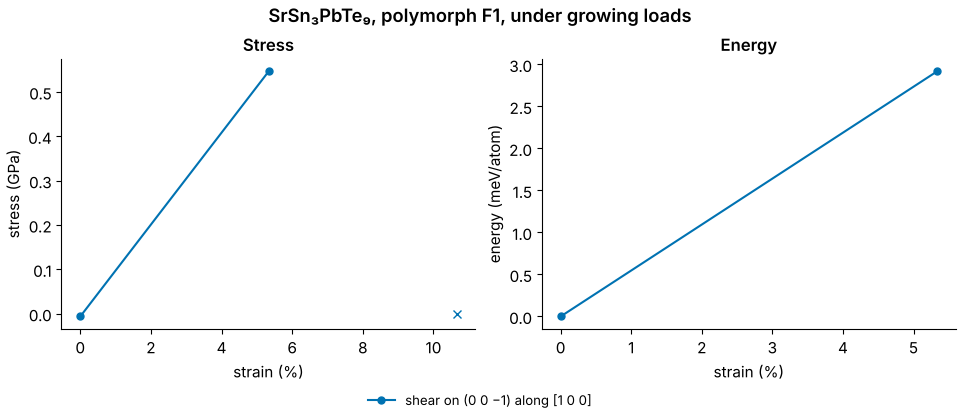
The stress (left) and the energy (right) of polymorph F1 along each load, with the other strains and the atoms relaxed at every step. A curve that ends without a peak gives only a lower bound on its strength. A cross at zero stress marks the strain of a further step, which isn't drawn since its atoms didn't settle.

In the shear on (0 0 −1) along [1 0 0], the atoms were still moving when the last step stopped, with a force of 81 meV/Å. By then one Pb–Te contact had come from 4.06 Å at rest to a bond's 3.28, so the structure may have been changing into another. The first step of 1 further load did not finish. These strengths are for a perfect crystal at 0 K, with its symmetry kept, and along these loads alone. The weakest direction may be another, and vibrations and flaws would lower them all. Their ranges come from the steps' size alone, and leave out the k-mesh and the functional's error.
